# The statistical mechanics of Sr5Ge2Cl2

The nominal charges in Sr5Ge2Cl2 are Sr +2, Ge -4 and Cl -1. This works out the orderings within each of its polymorphs, which polymorph is lowest at each temperature, and whether it would split into other compounds. These energies come from a learned interatomic potential, not from DFT, and are for static structures at zero pressure. Heights are in meV per atom above the lowest state that the search found. A structure is given by its space group, its conventional cell in Å and degrees, and one atom of each site, with its Wyckoff position and fractional coordinates. Wave vectors and meshes refer to the primitive cell that was calculated, which isn't always the one printed. An atom's neighbours are those within 1.2 times the distance of its nearest, with each distance scaled by the two atoms' covalent radii, and any within the sum of those radii.

## Exchanges

The energy in eV to exchange two atoms and relax, from the cheapest to the dearest exchange tried:
In S1, in a cell of 36 atoms: Cl with Ge, 1.32 to 2.59.
In S2, in a cell of 36 atoms: Cl with Ge, 1.26 to 2.01.
In S3, in a cell of 36 atoms: Cl with Ge, 1.32 to 2.47.
In S4, in a cell of 36 atoms: Cl with Ge, 1.23 to 1.90.
In S5, in a cell of 36 atoms: Cl with Ge, 1.14 to 1.92.
In S6, in a cell of 54 atoms: Cl with Ge, 1.17 to 2.70.
In S7, in a cell of 36 atoms: Cl with Ge, 1.12 to 1.38.
In S8, in a cell of 36 atoms: Cl with Ge, 0.83 to 1.38.
In S9, in a cell of 54 atoms: Cl with Ge, 1.32 to 3.60.
In S10, in a cell of 36 atoms: Cl with Ge, 0.77 to 1.24.
In S11, in a cell of 54 atoms: Cl with Ge, 1.01 to 1.42.
In S16, in a cell of 36 atoms: Cl with Ge, 1.08 to 2.63.

## Competing phases

42 phases of these elements were relaxed in the same potential. They are known or predicted structures, some with an element swapped. The lowest mixture of them with the composition Sr5Ge2Cl2, by shares of the atoms, with formation energies in eV per atom:
0.3333 of SrCl2 (Fm-3m), -2.7947
0.6667 of Sr2Ge (Pnma), -0.5999
The mixture's formation energy is -1.3315 and that of the lowest state of Sr5Ge2Cl2 is -1.2967 eV per atom, so the crystal lies 34.8 meV/atom above the mixture at 0 K, without zero-point energy. At 0 K in this potential, Sr5Ge2Cl2 is unstable against decomposition into SrCl2 and Sr2Ge. A competing phase that the list lacks would raise that height.

Other phases, with the space group that each started in, its formation energy in eV per atom and its height in meV per atom above that mixture's plane, which isn't unique, as the mixture has fewer phases than elements:
SrGe (Cmcm) -0.678, 0
Sr5Ge3 (I4/mcm) -0.618, +1
Sr5Ge3 (P4/ncc) -0.618, +1
SrCl2 (Pnma) -2.788, +7
SrCl2 (P4/n) -2.788, +7
Sr7Ge6 (Pnma) -0.647, +13
SrGe (Pnma) -0.665, +13
SrCl2 (Pbca) -2.780, +14
Sr2Ge (Fm-3m) -0.584, +16
Sr5Ge4 (Pnma) -0.615, +37
Sr3Ge4 (P63/m) -0.604, +108
Sr5Ge2 (C2/c) -0.469, +109
Sr3Ge4 (P42/mnm) -0.597, +115
Sr3Ge4 (P42/mnm) -0.586, +125
Sr3Ge5 (P-62m) -0.546, +190
Sr3Ge5 (Cmcm) -0.543, +193
Sr2Ge3 (Cmcm) -0.529, +196
SrGe2 (P-3m1) -0.534, +222
SrGe2 (R-3m) -0.525, +231
SrGe2 (Pnma) -0.512, +244
Sr6Cl13 (C2/c) -2.565, +292
Sr (Fm-3m) 0.000, +444
Sr (P63/mmc) 0.002, +446
Sr (P63/mmc) 0.004, +448
Sr (Im-3m) 0.014, +458
Ge (Fd-3m) 0.000, +912
Ge (P63/mmc) 0.008, +921
Ge (P63/mmc) 0.018, +930
SrCl4 (P-1) -1.581, +1684
GeCl (R-3m) -0.554, +1888
GeCl2 (P21/c) -0.777, +2174
GeCl2 (Pnma) -0.769, +2182
GeCl2 (C2/c) -0.767, +2184
Ge3Cl8 (F-43c) -0.900, +2236
GeCl4 (Pa-3) -1.009, +2350
GeCl4 (P21/c) -1.009, +2350
GeCl4 (C2/c) -1.008, +2350
SrCl6 (Fddd) -1.019, +2448
Cl2 (Cmce) 0.000, +3970
Cl2 (P42/ncm) 0.080, +4050

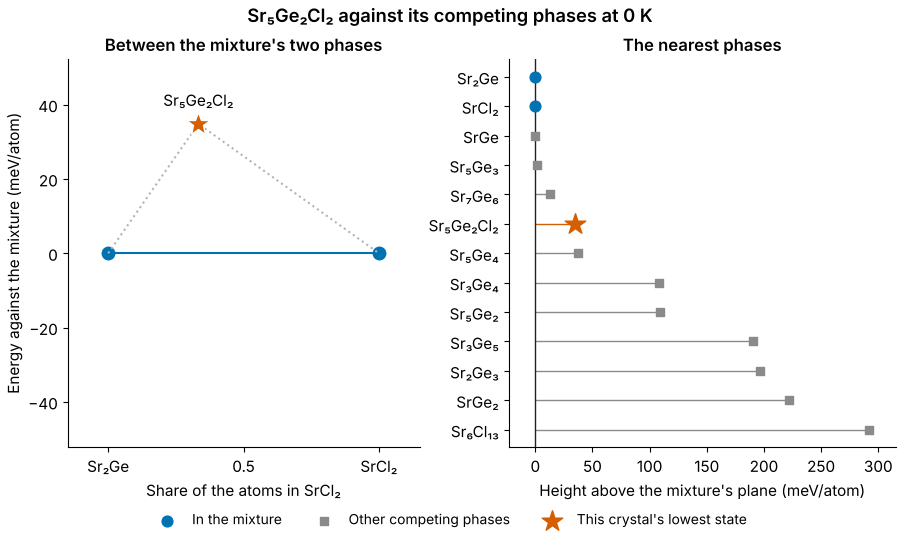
At 0 K the lowest state of Sr5Ge2Cl2 lies 34.8 meV/atom above the lowest mixture of the competing phases that were tried, which by shares of the atoms is 67% Sr2Ge and 33% SrCl2. On the right, the lowest form of each nearby phase is set against a plane through the mixture's energies. With fewer phases than elements that plane isn't unique, so the other phases' heights depend on its choice.

## The polymorphs against temperature

A polymorph is one ordered structure, or one framework with all its orderings, and states of nearly the same structure count as one. Its free energy is its static energy, with the free energy of its own orderings if it has any, plus harmonic vibrations, which for a framework are interpolated between those of up to three orderings. The symmetry copies of a framework's lowest ordering don't count as entropy in it. Polymorphs don't mix: at each temperature the crystal takes the one of lowest free energy. The harmonic estimate flatters floppy frameworks, above all when hot, and knows nothing of melting. Orderings are worked out for only a few frameworks at most, so any other polymorph has no entropy of mixing, and its free energy is an upper bound.

The polymorphs in order of free energy at 300 K, with the space group (at a tolerance of its own, so it can differ from the other tables') and the volume in Å³/atom of the lowest state, and the energy in meV per atom above the products: static, and then the free energy at 100, 300, 600 and 900 K:
S11, P1, 31.13: +38.0; +36.3, +33.5, +29.2, +25.1
S1, Pcca, 30.75: +34.8; +34.3, +33.7, +32.3, +30.6
S10, P21/c, 31.17: +36.8; +35.9, +34.0, +30.4, +27.1 (its lowest state is S4)
S6, P1, 31.13: +37.2; +36.0, +34.1, +31.1, +28.4
S7, P1, 31.19: +37.6; +36.4, +34.7, +32.0, +29.5
S5, Cc, 31.15: +37.0; +36.2, +35.1, +33.3, +31.7
S9, P1, 30.85: +37.6; +36.8, +35.5, +33.6, +31.8
S17, P1, 30.90: +38.8; +37.7, +36.0, +33.4, +30.9
S21, P21/c, 30.74: +40.5; +39.1, +36.5, +32.5, +28.6 (its lowest state is S19)
S16, Iba2, 30.66: +38.7; +37.8, +36.8, +34.9, +33.3
S30, P1, 31.46: +48.5; +47.3, +44.9, +41.1, +37.6 (its lowest state is S29)
S27, P1, 31.50: +47.8; +46.8, +45.4, +43.1, +41.0
S28, P1, 31.52: +48.4; +47.3, +45.6, +43.0, +40.6
S76, P2/c, 31.64: +61.5; +60.9, +60.4, +59.4, +58.6
S94, Pnma, 30.84: +63.8; +62.9, +61.7, +59.6, +57.8
S207, P21/m, 30.86: +71.3; +69.7, +67.3, +63.4, +59.8 (vibrations borrowed from the most alike state)

Would Sr5Ge2Cl2 split into other compounds? At each temperature in K, its lowest polymorph, that polymorph's free energy in meV per atom above the products', so that it splits where this is positive, and the reaction:
0 (static): S1, +34.8; Sr5Ge2Cl2 → SrCl2 + 2 Sr2Ge
100: S1, +34.3; Sr5Ge2Cl2 → SrCl2 + 2 Sr2Ge
200: S1, +34.0; Sr5Ge2Cl2 → SrCl2 + 2 Sr2Ge
300: S11, +33.5; Sr5Ge2Cl2 → SrCl2 + 2 Sr2Ge
450: S11, +31.4; Sr5Ge2Cl2 → SrCl2 + 2 Sr2Ge
600: S11, +29.2; Sr5Ge2Cl2 → SrCl2 + 2 Sr2Ge
750: S11, +27.1; Sr5Ge2Cl2 → SrCl2 + 2 Sr2Ge
900: S11, +25.1; Sr5Ge2Cl2 → 2 Sr2Ge + SrCl2

In this potential, at 100, 200, 300, 450, 600, 750 and 900 K Sr5Ge2Cl2 is unstable, and would split into Sr2Ge and SrCl2. The products are the lowest mixture of the competing phases at each temperature, as ordered harmonic solids or ideal gases at 1 bar. There are no liquids, so a temperature at which a gas appears is rough. They form no solid solutions, which flatters a hot crystal. Nothing here says how fast it would split.

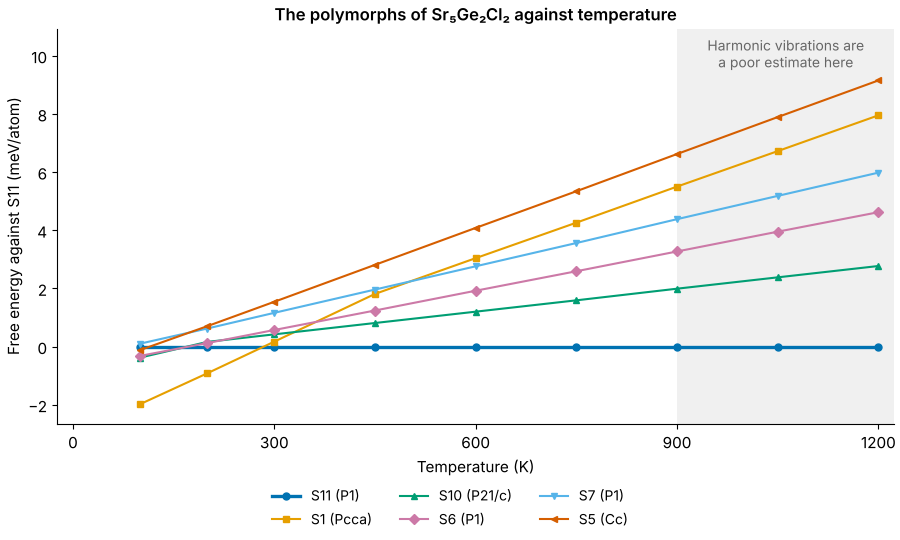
The free energies of the 6 polymorphs that come nearest to the lowest at some temperature up to 900 K, each with harmonic vibrations and any orderings of its own. The lowest is S1 from 100 to 200 K and S11 from 300 to 900 K. The next is S1 at 300 K, 0.2 meV/atom higher, and S10 at 900 K, 2.0 meV/atom higher.

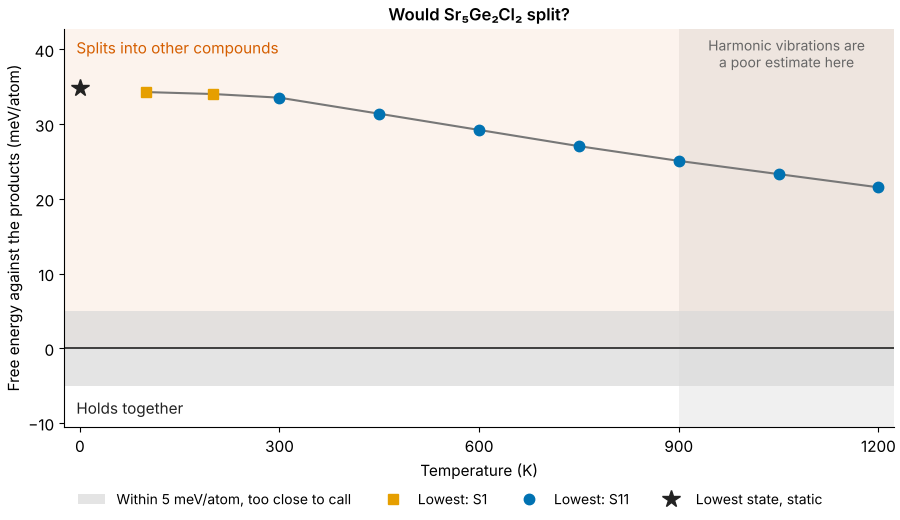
The free energy of the lowest polymorph against the lowest products at each temperature, in the learned potential with harmonic vibrations on both sides. It lies at +33.5 meV/atom at 300 K and +25.1 at 900 K. The products are Sr2Ge and SrCl2 at 300 K, and the same at 900 K. They form no solid solutions, and nothing is allowed to melt.
